# The melt: density, structure, diffusion and viscosity: Hg3Bi5Cl28, polymorph S370

The nominal charges in Hg3Bi5Cl28 are Hg +1, Bi +5 and Cl -1.

Classical molecular dynamics of the melt in a learned interatomic potential, with diffusion from mean squared displacements and viscosity from the Green–Kubo relation. A melt has no memory of a polymorph, so this holds for the composition. The box holds 288 atoms for 82 ps, so the melt cannot part into two liquids or lose a gas as a real one might, and diffusion in so small a box is somewhat too slow. The nuclei are classical, and the potential has no explicit electrons.

A box of 288 atoms was melted at 876 K and drawn out into a cube. Copies were run at 1.05, 1.2 and 1.35 times 537 K, a working value that was set from the runs on polymorph S370 and is not a melting point. Each settled for 12 ps and was measured for 20 ps at zero pressure, and then ran for 50 ps at its mean volume with a weak thermostat. The time step was 3 fs.

A run is left out if it swelled to over 2.5 times the volume of the crystal at rest, as when something boils off, or if its volume drifted steadily by over 6% from the first three tenths of the measured stretch to the last three. So is any run hotter than one that swelled.

| T (K) | Volume over the crystal's | Drift (%) | Kept |
| --- | --- | --- | --- |
| 560 | 1.42 ± 0.01 | -2.1 | yes |
| 640 | 1.59 ± 0.07 | 9.7 | no |
| 730 | 1.75 ± 0.02 | 0.7 | no |

## Density and heat capacity

The enthalpy is measured from the crystal at rest, whose volume is 28.12 Å³ per atom. Errors are from five blocks, and are doubled, since a melt's blocks are correlated. The density is 1.66054 × 73.313/V, where 73.313 is the mean atomic mass.

| T set (K) | T found (K) | Enthalpy (meV/atom) | V (Å³/atom) | Density (g/cm³) |
| --- | --- | --- | --- | --- |
| 560 | 561 | 165.1 ± 1.2 | 39.83 ± 0.29 | 3.056 ± 0.023 |

A melt that is still settling, or boiling, shows a drift. These are successive tenths of each measured stretch, as the enthalpy and V.

| Tenth | 560 K |
| --- | --- |
| 1 | 167.5, 39.57 |
| 2 | 166.4, 40.26 |
| 3 | 168.3, 40.91 |
| 4 | 162.7, 39.70 |
| 5 | 163.9, 39.10 |
| 6 | 165.5, 40.11 |
| 7 | 164.8, 40.53 |
| 8 | 161.5, 39.26 |
| 9 | 165.3, 39.06 |
| 10 | 164.9, 39.83 |

## Structure

g(r) is the density of one element's atoms at a distance r from another's, over their mean density. It was gathered in steps of 0.05 Å, and is printed in steps of 0.1 Å from the first that isn't empty.

At 560 K:

| r (Å) | Cl–Cl | Cl–Hg | Cl–Bi | Hg–Hg | Hg–Bi | Bi–Bi |
| --- | --- | --- | --- | --- | --- | --- |
| 1.85 | 0.03 | 0 | 0 | 0 | 0 | 0 |
| 1.95 | 1.42 | 0 | 0 | 0 | 0 | 0 |
| 2.05 | 1.08 | 0.01 | 0 | 0 | 0 | 0 |
| 2.15 | 0.04 | 1.23 | 0 | 0 | 0 | 0 |
| 2.25 | 0 | 8.36 | 0.11 | 0 | 0 | 0 |
| 2.35 | 0 | 5.23 | 3.28 | 0 | 0 | 0 |
| 2.45 | 0 | 0.71 | 8.89 | 0 | 0 | 0 |
| 2.55 | 0 | 0.12 | 5.57 | 0 | 0 | 0 |
| 2.65 | 0 | 0.13 | 1.57 | 0 | 0 | 0 |
| 2.75 | 0.01 | 0.39 | 0.51 | 0 | 0 | 0 |
| 2.85 | 0.03 | 0.71 | 0.51 | 0 | 0 | 0 |
| 2.95 | 0.09 | 0.93 | 0.79 | 0 | 0 | 0 |
| 3.05 | 0.22 | 1.14 | 1.10 | 0 | 0 | 0 |
| 3.15 | 0.45 | 1.30 | 1.32 | 0.02 | 0 | 0 |
| 3.25 | 0.83 | 1.23 | 1.37 | 0.05 | 0.01 | 0 |
| 3.35 | 1.28 | 1.23 | 1.22 | 0.22 | 0.01 | 0 |
| 3.45 | 1.76 | 1.12 | 1.18 | 0.21 | 0.03 | 0 |
| 3.55 | 2.02 | 1.10 | 0.99 | 0.67 | 0.07 | 0.01 |
| 3.65 | 2.08 | 0.93 | 0.84 | 1.14 | 0.30 | 0.01 |
| 3.75 | 1.99 | 0.87 | 0.69 | 1.19 | 0.37 | 0.07 |
| 3.85 | 1.75 | 0.83 | 0.66 | 1.50 | 0.53 | 0.21 |
| 3.95 | 1.57 | 0.77 | 0.58 | 1.82 | 0.94 | 0.37 |
| 4.05 | 1.39 | 0.73 | 0.54 | 1.87 | 1.05 | 0.76 |
| 4.15 | 1.25 | 0.76 | 0.54 | 2.23 | 1.36 | 1.16 |
| 4.25 | 1.14 | 0.74 | 0.52 | 1.70 | 1.50 | 1.59 |
| 4.35 | 1.07 | 0.72 | 0.58 | 2.02 | 1.62 | 1.75 |
| 4.45 | 1.11 | 0.76 | 0.60 | 1.89 | 1.66 | 2.12 |
| 4.55 | 1.10 | 0.81 | 0.66 | 1.83 | 1.46 | 2.27 |
| 4.65 | 0.96 | 0.81 | 0.69 | 1.55 | 1.50 | 2.11 |
| 4.75 | 0.87 | 0.84 | 0.73 | 1.47 | 1.61 | 1.99 |
| 4.85 | 0.84 | 0.87 | 0.82 | 1.44 | 1.53 | 2.09 |
| 4.95 | 0.84 | 0.91 | 0.84 | 1.41 | 1.59 | 1.82 |
| 5.05 | 0.84 | 0.96 | 0.90 | 1.55 | 1.44 | 1.77 |
| 5.15 | 0.86 | 1.01 | 0.99 | 1.46 | 1.35 | 1.63 |
| 5.25 | 0.87 | 1.08 | 1.04 | 1.10 | 1.33 | 1.57 |
| 5.35 | 0.87 | 1.05 | 1.07 | 1.27 | 1.36 | 1.43 |
| 5.45 | 0.92 | 1.17 | 1.16 | 1.03 | 1.25 | 1.40 |
| 5.55 | 0.95 | 1.14 | 1.16 | 1.02 | 1.25 | 1.21 |
| 5.65 | 0.95 | 1.19 | 1.22 | 0.94 | 1.15 | 1.18 |
| 5.75 | 0.94 | 1.12 | 1.26 | 1.04 | 1.04 | 1.07 |
| 5.85 | 0.93 | 1.15 | 1.26 | 1.03 | 1.03 | 1.07 |
| 5.95 | 0.91 | 1.12 | 1.24 | 0.87 | 1.02 | 0.88 |

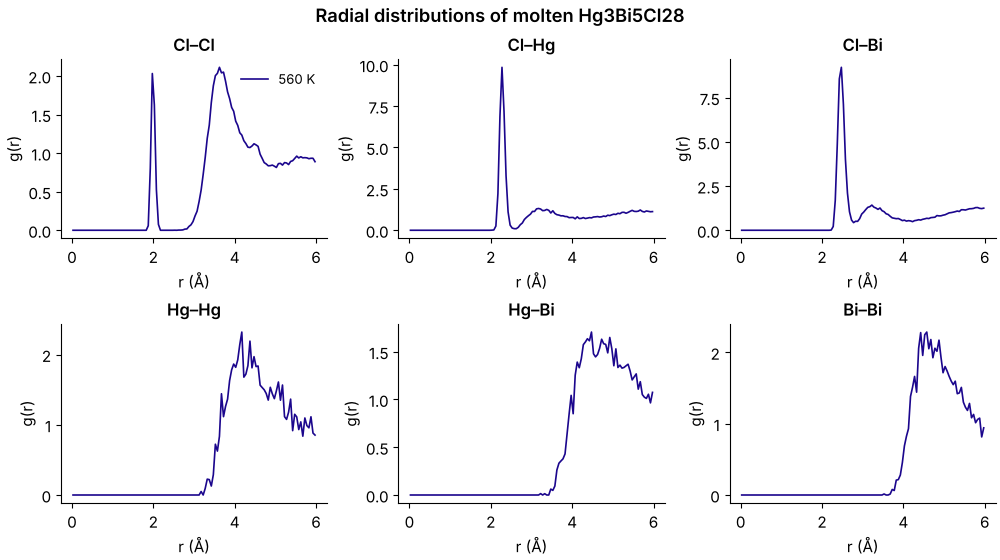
The radial distribution of each pair of elements in molten Hg3Bi5Cl28, at 560 K.

The number of neighbours is the integral of 4πr²ρ g(r) out to the minimum after the first peak, on the finer steps. A peak under 0.8 doesn't count, and a pair is left out unless g(r), smoothed, then falls to under 1 and under 0.6 of the peak within the range gathered.

| T (K) | Pair | Peak (Å) | Height | Minimum (Å) | Of the second round the first | Of the first round the second |
| --- | --- | --- | --- | --- | --- | --- |
| 560 | Cl–Cl | 1.98 | 2.0 | 2.30 | 0.25 | 0.25 |
| 560 | Cl–Hg | 2.27 | 9.8 | 2.60 | 0.22 | 2.01 |
| 560 | Cl–Bi | 2.48 | 9.2 | 2.85 | 0.55 | 3.07 |
| 560 | Hg–Hg | 4.17 | 2.3 | 5.70 | 1.79 | 1.79 |

The same integral, out to about a covalent bond's length, shows bonds between elements that were given negative nominal charges, which those charges don't allow for. The crystal's are counted for as many atoms. All runs began from one melt, so any beyond the crystal's may have formed while that was made.

| T (K) | Pair | Within (Å) | Bonds in the box |
| --- | --- | --- | --- |
| crystal at rest | Cl–Cl | 2.30 | 24.0 |
| 560 | Cl–Cl | 2.30 | 28.0 |

## Diffusion

The mean squared displacement of Cl, in Å²:

| Time (ps) | 560 K |
| --- | --- |
| 0.1 | 0.23 |
| 0.2 | 0.62 |
| 0.3 | 1.02 |
| 0.4 | 1.43 |
| 0.7 | 2.49 |
| 1.2 | 4.03 |
| 1.9 | 5.92 |
| 3.1 | 8.85 |
| 5.0 | 13.06 |
| 7.5 | 18.35 |
| 10.0 | 23.32 |
| 12.5 | 28.46 |
| 15.0 | 33.70 |
| 17.5 | 38.65 |
| 20.0 | 43.11 |

The mean squared displacement of Hg, in Å²:

| Time (ps) | 560 K |
| --- | --- |
| 0.1 | 0.06 |
| 0.2 | 0.21 |
| 0.3 | 0.40 |
| 0.4 | 0.61 |
| 0.7 | 1.21 |
| 1.2 | 2.09 |
| 1.9 | 3.21 |
| 3.1 | 4.97 |
| 5.0 | 7.56 |
| 7.5 | 10.66 |
| 10.0 | 13.23 |
| 12.5 | 15.61 |
| 15.0 | 18.62 |
| 17.5 | 21.89 |
| 20.0 | 24.20 |

The mean squared displacement of Bi, in Å²:

| Time (ps) | 560 K |
| --- | --- |
| 0.1 | 0.05 |
| 0.2 | 0.17 |
| 0.3 | 0.31 |
| 0.4 | 0.46 |
| 0.7 | 0.88 |
| 1.2 | 1.54 |
| 1.9 | 2.35 |
| 3.1 | 3.64 |
| 5.0 | 5.37 |
| 7.5 | 7.68 |
| 10.0 | 9.74 |
| 12.5 | 11.78 |
| 15.0 | 13.74 |
| 17.5 | 15.89 |
| 20.0 | 17.68 |

D is a sixth of the slope between a tenth and four tenths of the run, with an error from resampling the atoms. The table has it in 10⁻⁵ cm²/s, which is a tenth of an Å²/ps.

| Element | 560 K |
| --- | --- |
| Cl | 3.35 ± 0.24 |
| Hg | 1.85 ± 0.24 |
| Bi | 1.36 ± 0.16 |

No ionic conductivity is given for a run that isn't fluid, or in which 3% of the anions or more are bonded to one another.

## Viscosity

The viscosity is V/kT times the integral of a shear stress's correlation with itself. Five independent shear stresses were followed, each in two halves of the run, and the error is the standard error of those ten. The table has the integral in mPa s against its upper limit.

| Limit (ps) | 560 K |
| --- | --- |
| 0.2 | 0.38 ± 0.02 |
| 0.4 | 0.53 ± 0.04 |
| 0.6 | 0.60 ± 0.03 |
| 0.8 | 0.64 ± 0.03 |
| 1.0 | 0.69 ± 0.03 |
| 1.2 | 0.74 ± 0.04 |
| 1.4 | 0.78 ± 0.04 |
| 1.6 | 0.83 ± 0.04 |
| 1.8 | 0.87 ± 0.05 |
| 2.0 | 0.90 ± 0.05 |
| 2.2 | 0.94 ± 0.06 |
| 2.4 | 0.98 ± 0.07 |
| 2.6 | 1.02 ± 0.07 |
| 2.8 | 1.08 ± 0.08 |
| 3.0 | 1.11 ± 0.08 |
| 3.2 | 1.14 ± 0.09 |
| 3.4 | 1.17 ± 0.11 |
| 3.6 | 1.20 ± 0.11 |
| 3.8 | 1.23 ± 0.11 |
| 4.0 | 1.25 ± 0.12 |

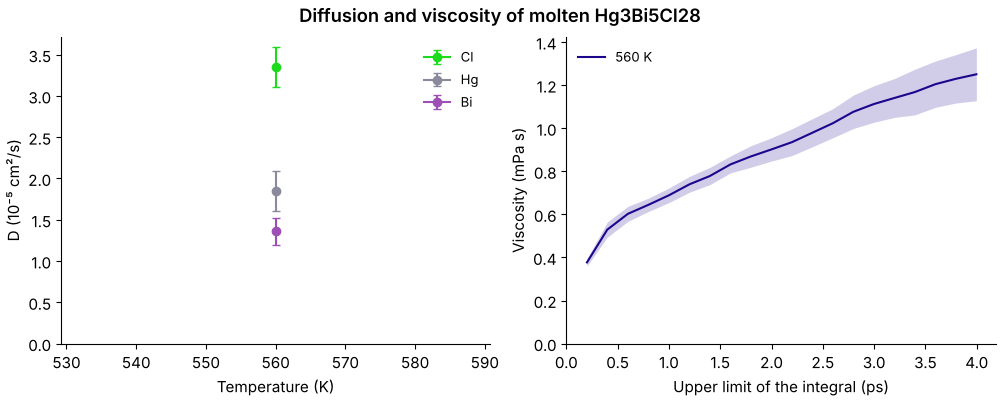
Each element's diffusion coefficient in molten Hg3Bi5Cl28 at the one temperature that was kept (left), and the Green–Kubo integral of its shear stress with its standard error (right). Its noise grows with the limit, so a viscosity is read from the first stretch that rises by under 15%, if there is one, and leaves out any later drift.

Noise grows with the limit, so the value taken is the mean over the first stretch, from 0.6, 1, 1.4 or 2 ps to twice that, in which the integral rises by under 15%. Half that stretch's change is added to its error in quadrature. Failing such a stretch the last is used, and gives only a lower limit if the rise is larger than the error. At 560 K it is over 1.09 ± 0.19 mPa s, from 2 to 4 ps.
